# Inelastic neutron scattering: K3RbV8Ag3AuO24, polymorph S159

The nominal charges in K3RbV8Ag3AuO24 are K +1, Rb +1, V +5, Ag +1, Au +1 and O -2.

The phonons here are calculated in the learned interatomic potential that was used for the structure search.

A neutron that creates a phonon loses that phonon's energy, so the scattering at each momentum transfer Q maps the spectrum. For one mode of angular frequency ω and eigenvector e, the strength is |Σ b·exp(−Q·U·Q/2)·(Q·e)/√m|²·(n + 1)·ħ/(2ω). Σ runs over the primitive cell's N atoms, b is the natural element's coherent scattering length in pymatgen's table, U the atom's mean square displacement, m its mass and n the mode's occupation. The dynamical matrix is taken at Q with the atoms' positions in its phases, so e already holds the phase factor through which the atoms interfere. S(Q, E) is the sum of the strengths in an energy bin, averaged over the directions of Q, and divided by N and by the bin's width. Modes under 0.1 THz are left out.

## Polymorph S159

The phonons are the learned potential's, from a supercell of 2840 atoms. In each of 40 shells of Q, 0.25 1/Å thick, 100 vectors were drawn at random. The table gives S(Q, E) in thousandths of fm² per meV and atom, averaged over ranges of Q in 1/Å. Empty rows are skipped. Below the optical modes the scattering comes from few of the vectors, and is the least sure. Warming fills the low modes, but its thermal factor also weakens every one-phonon line, so the warm spectrum can lie under the cold one at high energies.

| Energy (meV) | 20 K, Q 0 to 2 | 20 K, Q 2 to 4 | 20 K, Q 4 to 6 | 20 K, Q 6 to 8 | 20 K, Q 8 to 10 | 300 K, Q 2 to 10 |
| --- | --- | --- | --- | --- | --- | --- |
| 0.0 to 2.6 | 1.6 | 45.7 | 102.6 | 206.0 | 240.2 | 401.5 |
| 2.6 to 5.2 | 3.2 | 53.3 | 131.3 | 226.9 | 306.7 | 318.2 |
| 5.2 to 7.8 | 3.6 | 53.7 | 135.4 | 227.8 | 313.9 | 232.1 |
| 7.8 to 10.4 | 3.0 | 40.7 | 98.6 | 168.1 | 229.2 | 132.3 |
| 10.4 to 13.0 | 2.3 | 33.7 | 83.7 | 145.6 | 187.9 | 95.8 |
| 13.0 to 15.6 | 2.9 | 33.0 | 79.7 | 134.9 | 191.4 | 80.2 |
| 15.6 to 18.2 | 2.3 | 24.2 | 57.9 | 99.4 | 134.2 | 51.0 |
| 18.2 to 20.8 | 1.4 | 12.7 | 31.8 | 55.7 | 73.2 | 26.2 |
| 20.8 to 23.4 | 1.8 | 16.7 | 40.8 | 68.1 | 94.6 | 28.9 |
| 23.4 to 26.0 | 2.3 | 17.0 | 40.7 | 72.3 | 97.7 | 26.6 |
| 26.0 to 28.6 | 2.7 | 19.5 | 49.1 | 79.3 | 104.4 | 27.9 |
| 28.6 to 31.2 | 2.2 | 14.7 | 35.0 | 56.6 | 80.1 | 20.5 |
| 31.2 to 33.8 | 0.8 | 5.3 | 12.4 | 21.1 | 29.0 | 7.8 |
| 33.8 to 36.4 | 1.1 | 6.0 | 16.3 | 26.0 | 35.1 | 7.9 |
| 36.4 to 39.0 | 1.4 | 7.1 | 17.0 | 28.0 | 40.7 | 8.9 |
| 39.0 to 41.6 | 2.5 | 12.0 | 30.2 | 51.8 | 71.5 | 16.5 |
| 41.6 to 44.2 | 3.0 | 13.1 | 30.9 | 53.2 | 71.0 | 16.8 |
| 44.2 to 46.7 | 2.1 | 9.3 | 22.9 | 40.7 | 51.1 | 12.0 |
| 46.7 to 49.3 | 0.5 | 1.8 | 4.6 | 8.0 | 11.4 | 2.4 |
| 57.1 to 59.7 | 0.1 | 0.4 | 1.3 | 1.7 | 2.2 | 0.6 |
| 59.7 to 62.3 | 0.7 | 3.4 | 8.4 | 13.7 | 19.4 | 4.3 |
| 62.3 to 64.9 | 0.5 | 2.5 | 6.0 | 9.1 | 14.3 | 3.0 |
| 64.9 to 67.5 | 0.4 | 2.2 | 5.5 | 9.8 | 13.9 | 3.1 |
| 67.5 to 70.1 | 0.6 | 3.0 | 7.7 | 12.5 | 18.1 | 3.1 |
| 77.9 to 80.5 | 0.0 | 0.0 | 0.1 | 0.2 | 0.4 | 0.1 |
| 80.5 to 83.1 | 0.0 | 1.0 | 2.5 | 5.1 | 7.1 | 1.6 |
| 83.1 to 85.7 | 0.0 | 0.5 | 1.4 | 2.5 | 4.2 | 0.9 |
| 85.7 to 88.3 | 0.0 | 0.5 | 1.2 | 1.7 | 2.9 | 0.7 |
| 88.3 to 90.9 | 0.0 | 0.6 | 2.0 | 2.3 | 3.0 | 0.9 |
| 90.9 to 93.5 | 0.1 | 0.7 | 1.9 | 3.2 | 4.8 | 1.0 |
| 93.5 to 96.1 | 0.0 | 0.5 | 1.1 | 2.3 | 2.8 | 0.6 |
| 96.1 to 98.7 | 0.1 | 1.1 | 2.8 | 5.1 | 6.8 | 1.5 |
| 98.7 to 101.3 | 0.1 | 0.8 | 1.9 | 3.4 | 5.1 | 1.0 |
| 101.3 to 103.9 | 0.3 | 1.7 | 4.3 | 8.2 | 10.9 | 2.2 |
| 103.9 to 106.5 | 0.3 | 1.8 | 4.1 | 7.4 | 10.7 | 2.2 |
| 106.5 to 109.1 | 0.1 | 0.8 | 1.8 | 3.0 | 4.7 | 1.0 |
| 109.1 to 111.7 | 0.1 | 0.5 | 1.1 | 2.4 | 3.0 | 0.7 |
| 111.7 to 114.3 | 0.1 | 1.0 | 2.6 | 4.4 | 5.9 | 1.4 |
| 114.3 to 116.9 | 0.5 | 2.6 | 6.8 | 11.1 | 15.9 | 3.3 |
| 116.9 to 119.5 | 0.6 | 3.1 | 7.9 | 13.0 | 18.6 | 3.8 |
| 119.5 to 122.1 | 0.5 | 2.7 | 7.0 | 11.5 | 16.2 | 3.2 |
| 122.1 to 124.7 | 0.1 | 0.8 | 2.0 | 3.4 | 4.6 | 0.9 |
| 124.7 to 127.3 | 0.1 | 0.7 | 1.6 | 3.2 | 4.1 | 0.8 |
| 127.3 to 129.9 | 0.0 | 0.0 | 0.0 | 0.0 | 0.0 | 0.0 |

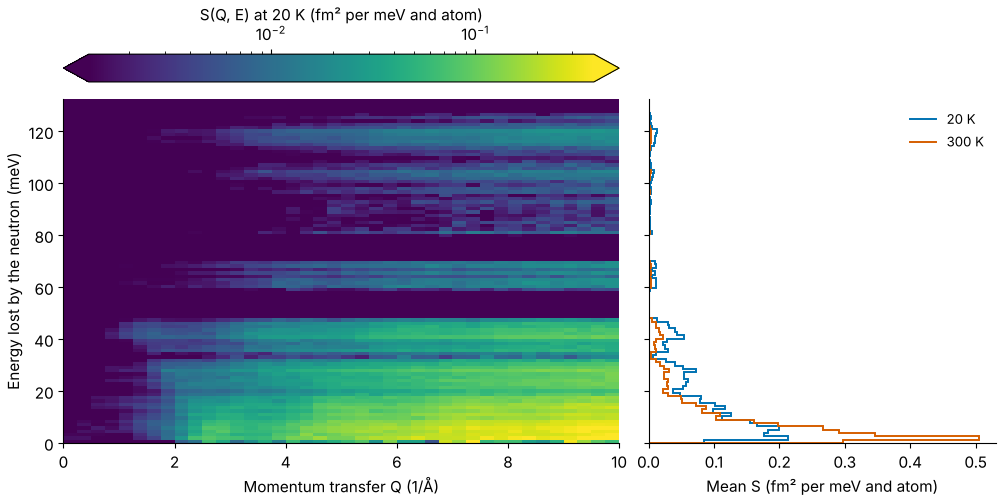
The coherent one-phonon scattering by a powder of S159 at 20 K (left, on a logarithmic scale), and its mean over Q from 2 to 10 1/Å at two temperatures (right). The speckle comes from sampling 100 vectors in each shell of Q.

These are the peaks of the mean spectrum at 20 K. A peak is a bin, 1.30 meV wide, that stands over three combined standard errors above the dip between it and any higher one. The search starts after the first bin that lies wholly above 0.1 THz, and at most the ten highest are listed. The spectrum is highest at 1.9 meV, with S = 0.2124 ±0.0070, but that bin doesn't pass this test, so the table omits it.

| Energy (meV) | THz | S (fm² per meV and atom) | Standard error of S over ten batches of directions |
| --- | --- | --- | --- |
| 5.8 | 1.41 | 0.1989 | ±0.0029 |
| 11.0 | 2.67 | 0.1262 | ±0.0016 |
| 13.6 | 3.30 | 0.1173 | ±0.0008 |
| 24.0 | 5.81 | 0.0603 | ±0.0012 |
| 27.9 | 6.75 | 0.0722 | ±0.0009 |
| 35.7 | 8.63 | 0.0305 | ±0.0009 |
| 40.9 | 9.89 | 0.0546 | ±0.0011 |
| 61.7 | 14.91 | 0.0114 | ±0.0002 |
| 68.2 | 16.48 | 0.0113 | ±0.0003 |
| 120.1 | 29.04 | 0.0131 | ±0.0002 |

## Limits

As a test, six supercells were drawn from the harmonic phonons' own distribution of displacements, with zero-point motion. This is the rms force that the harmonic constants miss in them, as a share of the whole, at the first of 100, 300 and 600 K where it passes 40%. The test's supercell is smaller than the phonons', and has harmonic constants of its own. A large share need not shift an element's mean frequency much.

| T (K) | All atoms of S159 | O | K | V | Rb | Ag | Au |
| --- | --- | --- | --- | --- | --- | --- | --- |
| 300 | 33% | 37% | 49% | 28% | 61% | 57% | 23% |
| 600 | 55% | 60% | 63% | 44% | 67% | 80% | 34% |

The bars cover the sampling alone. Incoherent scattering, absorption, scattering by several phonons and the modes' widths are left out, as is which Q and E an instrument can reach. With the force constants interpolated between the supercell's own wave vectors, S159 has imaginary modes down to 0.55i THz, which are left out of any sum that meets them. At q = (−2/15, 4/15, 2/15) in the conventional cell's reciprocal axes, interpolation gives 0.55i THz, and a supercell that holds that wave vector gives 0.30 THz. So that mode is an artefact of the interpolation. False softness tends to overstate the atoms' thermal motion, and makes other values that hang on the lowest modes less sure. In S159 55% of the rms force at 600 K isn't harmonic, so its values at that temperature and above are rough. For Rb in S159 61% of the rms force isn't harmonic at 300 K, so that element's motion is rough from there. No separate long-range electric term is added to the phonons, so the splitting of longitudinal from transverse optical modes is missing at Γ and rough near it.
